# The search for the structures of Li18ScAlCrGa2FeP12 (part 2 of 2)

The nominal charges in Li18ScAlCrGa2FeP12 are Li +1, Sc +3, Al +3, Cr +3, Ga +3, Fe +3 and P -3. A search relaxed 28898 starts, in cells of up to 36 atoms, and found 2661 distinct states, numbered from the lowest. These energies come from a learned interatomic potential, not from DFT, and are for static structures at zero pressure. They are in meV per atom above the lowest state. A structure is given by its space group, its conventional cell in Å and degrees, and one atom of each site, with its Wyckoff position and fractional coordinates. Wave vectors and meshes refer to the primitive cell that was calculated, which isn't always the one printed. An atom's neighbours are those within 1.2 times the distance of its nearest, with each distance scaled by the two atoms' covalent radii, and any within the sum of those radii.

## The low-lying structures

S20, with 36 atoms in the cell that was calculated:
P1; a 7.121, b 7.122, c 13.018, α 100.4, β 100.4, γ 109.2
Li 0.669 0.174 0.286
Li 0.683 0.159 0.784
Li 0.846 0.329 0.615
Li 0.924 0.917 0.786
Li 0.838 0.339 0.120
Li 0.084 0.074 0.615
Li 0.337 0.838 0.617
Li 0.347 0.827 0.121
Li 0.515 0.996 0.957
Li 0.591 0.581 0.120
Li 0.503 0.002 0.451
Li 0.765 0.757 0.955
Li 0.004 0.503 0.953
Li 0.016 0.499 0.453
Li 0.181 0.662 0.285
Li 0.260 0.254 0.450
Li 0.164 0.677 0.785
Li 0.426 0.419 0.287
Sc 0.426 0.418 0.784
Al 0.091 0.083 0.122
Cr 0.922 0.911 0.291
Ga 0.594 0.588 0.615
Ga 0.258 0.250 0.952
Fe 0.759 0.752 0.450
P 0.876 0.097 0.441
P 0.059 0.295 0.792
P 0.475 0.225 0.617
P 0.947 0.702 0.611
P 0.547 0.785 0.778
P 0.743 0.964 0.132
P 0.141 0.898 0.962
P 0.619 0.367 0.952
P 0.210 0.434 0.113
P 0.403 0.633 0.457
P 0.809 0.571 0.294
P 0.271 0.032 0.279
Li has 4 P at 2.49–2.67 Å; Sc has 4 P at 2.49–2.51 Å; Al has 4 P at 2.36–2.40 Å; Cr has 4 P at 2.29–2.39 Å; Ga has 4 P at 2.39–2.46 Å; Fe has 4 P at 2.35–2.42 Å.
Volume 16.46 Å³/atom. Energy +12.2 meV/atom.

S21, with 36 atoms in the cell that was calculated:
C2; a 13.017, b 17.458, c 5.782, α 90.0, β 116.2, γ 90.0
Li 4c 0.758 0.209 0.245
Li 4c 0.743 0.041 0.729
Li 2b 0.500 0.376 0.500
Li 4c 0.260 0.040 0.762
Li 4c 0.746 0.875 0.744
Li 2a 0.500 0.380 0.000
Li 2b 0.500 0.034 0.500
Li 4c 0.751 0.209 0.741
Li 4c 0.247 0.874 0.739
Li 2a 0.500 0.038 0.000
Li 2b 0.500 0.715 0.500
Li 2b 0.500 0.874 0.500
Sc 2a 0.500 0.207 0.000
Al 2a 0.500 0.881 0.000
Cr 2b 0.500 0.543 0.500
Ga 2a 0.500 0.706 0.000
Ga 2b 0.500 0.208 0.500
Fe 2a 0.500 0.544 0.000
P 4c 0.616 0.791 0.892
P 4c 0.377 0.953 0.638
P 4c 0.110 0.972 0.855
P 4c 0.389 0.619 0.634
P 4c 0.623 0.129 0.858
P 4c 0.380 0.290 0.625
Li has 4 P at 2.45–2.81 Å; Sc has 4 P at 2.49–2.50 Å; Al has 4 P at 2.37–2.44 Å; Cr has 4 P at 2.28–2.34 Å; Ga has 4 P at 2.38–2.48 Å; Fe has 4 P at 2.33–2.36 Å.
Volume 16.37 Å³/atom. Energy +12.2 meV/atom.

S22, with 36 atoms in the cell that was calculated:
P1; a 7.124, b 8.252, c 10.878, α 112.1, β 90.2, γ 90.2
Li 0.405 0.154 0.100
Li 0.392 0.650 0.090
Li 0.562 0.818 0.925
Li 0.580 0.320 0.931
Li 0.908 0.395 0.096
Li 0.069 0.572 0.929
Li 0.744 0.492 0.768
Li 0.731 0.984 0.763
Li 0.897 0.156 0.594
Li 0.906 0.654 0.603
Li 0.232 0.738 0.765
Li 0.405 0.903 0.599
Li 0.082 0.822 0.439
Li 0.062 0.317 0.426
Li 0.230 0.481 0.262
Li 0.242 0.991 0.269
Li 0.566 0.076 0.433
Li 0.735 0.236 0.263
Sc 0.737 0.737 0.263
Al 0.401 0.402 0.600
Cr 0.231 0.232 0.770
Ga 0.905 0.907 0.095
Ga 0.569 0.569 0.430
Fe 0.071 0.072 0.929
P 0.396 0.504 0.833
P 0.927 0.265 0.845
P 0.067 0.706 0.180
P 0.566 0.451 0.188
P 0.734 0.851 0.512
P 0.253 0.598 0.514
P 0.379 0.044 0.848
P 0.905 0.795 0.858
P 0.067 0.180 0.170
P 0.580 0.940 0.173
P 0.716 0.373 0.518
P 0.238 0.131 0.533
Li has 4 P at 2.49–2.67 Å; Sc has 4 P at 2.50–2.51 Å; Al has 4 P at 2.36–2.40 Å; Cr has 4 P at 2.29–2.39 Å; Ga has 4 P at 2.38–2.47 Å; Fe has 4 P at 2.35–2.42 Å.
Volume 16.46 Å³/atom. Energy +12.3 meV/atom.

S23, with 36 atoms in the cell that was calculated:
P1; a 7.147, b 9.171, c 10.046, α 111.3, β 90.2, γ 104.7
Li 0.803 0.126 0.803
Li 0.143 0.143 0.646
Li 0.405 0.393 0.894
Li 0.966 0.648 0.969
Li 0.291 0.633 0.805
Li 0.559 0.884 0.048
Li 0.472 0.146 0.472
Li 0.794 0.134 0.309
Li 0.055 0.378 0.548
Li 0.887 0.885 0.887
Li 0.979 0.636 0.465
Li 0.207 0.879 0.722
Li 0.386 0.386 0.390
Li 0.477 0.129 0.963
Li 0.704 0.380 0.224
Li 0.314 0.634 0.315
Li 0.648 0.645 0.147
Li 0.896 0.901 0.401
Sc 0.053 0.393 0.053
Al 0.139 0.135 0.139
Cr 0.639 0.626 0.640
Ga 0.556 0.898 0.553
Ga 0.228 0.881 0.228
Fe 0.720 0.383 0.724
P 0.415 0.401 0.647
P 0.141 0.139 0.900
P 0.551 0.864 0.780
P 0.309 0.648 0.063
P 0.052 0.373 0.295
P 0.796 0.142 0.564
P 0.234 0.890 0.472
P 0.940 0.617 0.711
P 0.723 0.389 0.967
P 0.448 0.123 0.215
P 0.914 0.899 0.148
P 0.642 0.651 0.413
Li has 4 P at 2.40–2.69 Å; Sc has 4 P at 2.49–2.54 Å; Al has 4 P at 2.37–2.42 Å; Cr has 4 P at 2.29–2.37 Å; Ga has 4 P at 2.39–2.44 Å; Fe has 4 P at 2.36–2.42 Å.
Volume 16.39 Å³/atom. Energy +12.3 meV/atom.

S24, with 36 atoms in the cell that was calculated:
P1; a 7.123, b 8.254, c 10.884, α 112.1, β 90.2, γ 90.2
Li 0.919 0.415 0.084
Li 0.081 0.585 0.918
Li 0.406 0.665 0.083
Li 0.424 0.172 0.089
Li 0.242 0.497 0.246
Li 0.255 0.001 0.249
Li 0.583 0.077 0.415
Li 0.756 0.249 0.248
Li 0.074 0.330 0.409
Li 0.090 0.833 0.420
Li 0.910 0.160 0.581
Li 0.922 0.668 0.588
Li 0.246 0.755 0.753
Li 0.414 0.915 0.584
Li 0.743 0.994 0.745
Li 0.764 0.502 0.758
Li 0.583 0.835 0.914
Li 0.589 0.335 0.922
Sc 0.417 0.417 0.584
Al 0.081 0.079 0.920
Cr 0.755 0.755 0.244
Ga 0.585 0.583 0.416
Ga 0.249 0.249 0.752
Fe 0.915 0.915 0.085
P 0.246 0.130 0.509
P 0.058 0.722 0.169
P 0.414 0.530 0.833
P 0.605 0.943 0.165
P 0.918 0.806 0.845
P 0.746 0.383 0.499
P 0.083 0.191 0.155
P 0.262 0.619 0.494
P 0.592 0.482 0.180
P 0.398 0.053 0.838
P 0.748 0.855 0.481
P 0.933 0.276 0.833
Li has 4 P at 2.50–2.67 Å; Sc has 4 P at 2.50–2.51 Å; Al has 4 P at 2.37–2.41 Å; Cr has 4 P at 2.29–2.39 Å; Ga has 4 P at 2.38–2.45 Å; Fe has 4 P at 2.35–2.42 Å.
Volume 16.47 Å³/atom. Energy +12.4 meV/atom.

S25, with 36 atoms in the cell that was calculated:
P1; a 7.089, b 7.092, c 13.025, α 100.6, β 100.4, γ 109.0
Li 0.635 0.181 0.293
Li 0.655 0.156 0.791
Li 0.827 0.333 0.628
Li 0.913 0.929 0.804
Li 0.814 0.342 0.131
Li 0.063 0.090 0.627
Li 0.305 0.847 0.627
Li 0.323 0.830 0.131
Li 0.487 0.997 0.963
Li 0.558 0.578 0.120
Li 0.470 0.009 0.457
Li 0.739 0.754 0.963
Li 0.244 0.236 0.962
Li 0.984 0.505 0.457
Li 0.149 0.667 0.290
Li 0.225 0.251 0.459
Li 0.148 0.679 0.793
Li 0.388 0.429 0.288
Sc 0.563 0.589 0.628
Al 0.990 0.502 0.960
Cr 0.901 0.929 0.287
Ga 0.729 0.757 0.458
Ga 0.407 0.422 0.803
Fe 0.061 0.081 0.123
P 0.847 0.107 0.447
P 0.045 0.310 0.802
P 0.441 0.222 0.636
P 0.931 0.713 0.618
P 0.520 0.782 0.797
P 0.716 0.969 0.137
P 0.109 0.865 0.970
P 0.625 0.376 0.955
P 0.173 0.441 0.116
P 0.368 0.639 0.460
P 0.778 0.579 0.297
P 0.242 0.044 0.284
Li has 4 P at 2.46–2.66 Å; Sc has 4 P at 2.49–2.52 Å; Al has 4 P at 2.39–2.43 Å; Cr has 4 P at 2.27–2.39 Å; Ga has 4 P at 2.38–2.47 Å; Fe has 4 P at 2.36–2.44 Å.
Volume 16.33 Å³/atom. Energy +12.4 meV/atom.

S26, with 36 atoms in the cell that was calculated:
C2; a 13.010, b 17.454, c 5.785, α 90.0, β 116.1, γ 90.0
Li 2b 0.500 0.672 0.500
Li 4c 0.744 0.995 0.753
Li 4c 0.243 0.163 0.245
Li 2a 0.500 0.329 0.000
Li 2b 0.500 0.991 0.500
Li 4c 0.249 0.830 0.743
Li 4c 0.747 0.995 0.254
Li 2b 0.500 0.831 0.500
Li 2a 0.500 0.664 0.000
Li 2b 0.500 0.324 0.500
Li 4c 0.242 0.164 0.734
Li 4c 0.254 0.831 0.255
Sc 2b 0.500 0.497 0.500
Al 2a 0.500 0.996 0.000
Cr 2a 0.500 0.163 0.000
Ga 2a 0.500 0.497 0.000
Ga 2a 0.500 0.822 0.000
Fe 2b 0.500 0.160 0.500
P 4c 0.625 0.751 0.367
P 4c 0.124 0.076 0.881
P 4c 0.384 0.915 0.108
P 4c 0.390 0.085 0.651
P 4c 0.389 0.233 0.135
P 4c 0.879 0.916 0.642
Li has 4 P at 2.44–2.79 Å; Sc has 4 P at 2.49–2.51 Å; Al has 4 P at 2.35–2.45 Å; Cr has 4 P at 2.28–2.33 Å; Ga has 4 P at 2.38–2.48 Å; Fe has 4 P at 2.35–2.37 Å.
Volume 16.39 Å³/atom. Energy +12.4 meV/atom.

S27, with 36 atoms in the cell that was calculated:
C2; a 12.994, b 17.458, c 5.849, α 90.0, β 116.7, γ 90.0
Li 4c 0.254 0.251 0.755
Li 4c 0.255 0.083 0.752
Li 2a 0.500 0.083 0.000
Li 2a 0.500 0.251 0.000
Li 4c 0.756 0.084 0.752
Li 4c 0.753 0.921 0.755
Li 2a 0.500 0.421 0.000
Li 2a 0.500 0.585 0.000
Li 4c 0.256 0.920 0.755
Li 4c 0.261 0.752 0.760
Li 2a 0.500 0.751 0.000
Li 2a 0.500 0.921 0.000
Sc 2b 0.500 0.251 0.500
Al 2b 0.500 0.587 0.500
Cr 2b 0.500 0.757 0.500
Ga 2b 0.500 0.082 0.500
Ga 2b 0.500 0.419 0.500
Fe 2b 0.500 0.917 0.500
P 4c 0.377 0.164 0.140
P 4c 0.382 0.001 0.611
P 4c 0.623 0.338 0.385
P 4c 0.883 0.003 0.157
P 4c 0.614 0.671 0.390
P 4c 0.386 0.835 0.162
Li has 4 P at 2.49–2.67 Å; Sc has 4 P at 2.50–2.51 Å; Al has 4 P at 2.37–2.39 Å; Cr has 4 P at 2.30–2.39 Å; Ga has 4 P at 2.38–2.46 Å; Fe has 4 P at 2.35–2.41 Å.
Volume 16.46 Å³/atom. Energy +12.4 meV/atom.

S28, with 36 atoms in the cell that was calculated:
P1; a 7.135, b 9.162, c 10.071, α 111.2, β 90.2, γ 104.8
Li 0.824 0.152 0.824
Li 0.155 0.161 0.655
Li 0.412 0.415 0.910
Li 0.985 0.661 0.980
Li 0.308 0.648 0.819
Li 0.563 0.895 0.056
Li 0.477 0.164 0.477
Li 0.803 0.150 0.316
Li 0.073 0.399 0.556
Li 0.898 0.898 0.898
Li 0.987 0.646 0.473
Li 0.214 0.895 0.737
Li 0.401 0.399 0.397
Li 0.491 0.153 0.975
Li 0.722 0.399 0.225
Li 0.315 0.639 0.311
Li 0.658 0.661 0.150
Li 0.915 0.914 0.402
Sc 0.567 0.908 0.563
Al 0.738 0.398 0.737
Cr 0.146 0.159 0.143
Ga 0.234 0.893 0.232
Ga 0.650 0.651 0.646
Fe 0.067 0.407 0.063
P 0.426 0.413 0.657
P 0.152 0.168 0.919
P 0.563 0.891 0.805
P 0.307 0.653 0.072
P 0.062 0.384 0.290
P 0.817 0.165 0.573
P 0.234 0.905 0.477
P 0.961 0.637 0.723
P 0.748 0.407 0.978
P 0.449 0.137 0.219
P 0.928 0.922 0.154
P 0.652 0.656 0.406
Li has 4 P at 2.43–2.71 Å; Sc has 4 P at 2.50–2.53 Å; Al has 4 P at 2.38–2.42 Å; Cr has 4 P at 2.29–2.37 Å; Ga has 4 P at 2.39–2.44 Å; Fe has 4 P at 2.37–2.43 Å.
Volume 16.39 Å³/atom. Energy +12.5 meV/atom.

S29, with 36 atoms in the cell that was calculated:
C2; a 13.004, b 17.388, c 5.765, α 90.0, β 115.8, γ 90.0
Li 2b 0.500 0.996 0.500
Li 2a 0.500 0.320 0.000
Li 4c 0.251 0.997 0.762
Li 4c 0.758 0.829 0.254
Li 4c 0.256 0.160 0.748
Li 4c 0.242 0.165 0.237
Li 2a 0.500 0.168 0.000
Li 2b 0.500 0.327 0.500
Li 2a 0.500 0.667 0.000
Li 4c 0.757 0.826 0.741
Li 4c 0.742 0.996 0.738
Li 2b 0.500 0.667 0.500
Sc 2a 0.500 0.497 0.000
Al 2b 0.500 0.164 0.500
Cr 2a 0.500 0.832 0.000
Ga 2b 0.500 0.495 0.500
Ga 2a 0.500 0.004 0.000
Fe 2b 0.500 0.835 0.500
P 4c 0.878 0.916 0.132
P 4c 0.879 0.077 0.616
P 4c 0.617 0.079 0.861
P 4c 0.390 0.761 0.139
P 4c 0.389 0.909 0.655
P 4c 0.375 0.240 0.606
Li has 4 P at 2.44–2.87 Å; Sc has 4 P at 2.48–2.51 Å; Al has 4 P at 2.37–2.46 Å; Cr has 4 P at 2.28–2.31 Å; Ga has 4 P at 2.39–2.50 Å; Fe has 4 P at 2.33–2.38 Å.
Volume 16.29 Å³/atom. Energy +12.5 meV/atom.

S30, with 36 atoms in the cell that was calculated:
P1; a 7.135, b 8.218, c 10.894, α 78.9, β 77.4, γ 72.9
Li 0.108 0.994 0.893
Li 0.849 0.993 0.145
Li 0.091 0.163 0.230
Li 0.609 0.991 0.385
Li 0.356 0.993 0.640
Li 0.588 0.174 0.726
Li 0.085 0.655 0.236
Li 0.851 0.662 0.486
Li 0.109 0.813 0.561
Li 0.583 0.645 0.735
Li 0.350 0.658 0.990
Li 0.601 0.813 0.075
Li 0.095 0.328 0.570
Li 0.843 0.316 0.816
Li 0.849 0.485 0.151
Li 0.598 0.324 0.076
Li 0.335 0.317 0.316
Li 0.347 0.486 0.651
Sc 0.843 0.830 0.813
Al 0.354 0.145 0.987
Cr 0.589 0.501 0.398
Ga 0.096 0.489 0.901
Ga 0.857 0.145 0.481
Fe 0.344 0.828 0.315
P 0.984 0.910 0.356
P 0.974 0.074 0.680
P 0.469 0.915 0.859
P 0.463 0.068 0.186
P 0.970 0.571 0.701
P 0.977 0.734 0.018
P 0.464 0.579 0.213
P 0.478 0.734 0.506
P 0.994 0.242 0.016
P 0.940 0.404 0.369
P 0.498 0.250 0.509
P 0.452 0.397 0.872
Li has 4 P at 2.43–2.71 Å; Sc has 4 P at 2.50–2.53 Å; Al has 4 P at 2.38–2.42 Å; Cr has 4 P at 2.28–2.37 Å; Ga has 4 P at 2.39–2.44 Å; Fe has 4 P at 2.37–2.44 Å.
Volume 16.39 Å³/atom. Energy +12.7 meV/atom.

S31, with 36 atoms in the cell that was calculated:
P1; a 7.119, b 7.125, c 13.025, α 100.4, β 100.4, γ 109.2
Li 0.833 0.348 0.713
Li 0.846 0.335 0.209
Li 0.687 0.161 0.378
Li 0.088 0.081 0.208
Li 0.668 0.173 0.881
Li 0.928 0.920 0.378
Li 0.168 0.679 0.378
Li 0.180 0.672 0.880
Li 0.014 0.504 0.044
Li 0.423 0.427 0.879
Li 0.006 0.513 0.549
Li 0.256 0.253 0.042
Li 0.500 0.010 0.044
Li 0.511 0.999 0.548
Li 0.346 0.833 0.714
Li 0.764 0.760 0.547
Li 0.335 0.841 0.205
Li 0.589 0.593 0.717
Sc 0.425 0.421 0.379
Al 0.761 0.759 0.041
Cr 0.086 0.084 0.718
Ga 0.258 0.254 0.548
Ga 0.592 0.588 0.210
Fe 0.923 0.925 0.877
P 0.908 0.137 0.558
P 0.711 0.942 0.203
P 0.793 0.543 0.371
P 0.306 0.054 0.387
P 0.231 0.470 0.212
P 0.039 0.271 0.867
P 0.111 0.876 0.036
P 0.641 0.406 0.050
P 0.569 0.806 0.886
P 0.376 0.615 0.546
P 0.436 0.204 0.708
P 0.972 0.744 0.721
Li has 4 P at 2.49–2.67 Å; Sc has 4 P at 2.50–2.51 Å; Al has 4 P at 2.37–2.41 Å; Cr has 4 P at 2.29–2.39 Å; Ga has 4 P at 2.38–2.45 Å; Fe has 4 P at 2.35–2.41 Å.
Volume 16.47 Å³/atom. Energy +12.7 meV/atom.

S32, with 36 atoms in the cell that was calculated:
C2; a 12.980, b 17.475, c 5.780, α 90.0, β 116.1, γ 90.0
Li 4c 0.765 0.209 0.765
Li 4c 0.747 0.040 0.236
Li 2b 0.500 0.709 0.500
Li 2a 0.500 0.381 0.000
Li 4c 0.242 0.040 0.242
Li 4c 0.746 0.878 0.250
Li 2b 0.500 0.380 0.500
Li 2a 0.500 0.033 0.000
Li 4c 0.766 0.211 0.261
Li 4c 0.245 0.876 0.265
Li 2a 0.500 0.714 0.000
Li 2a 0.500 0.875 0.000
Sc 2b 0.500 0.212 0.500
Al 2b 0.500 0.868 0.500
Cr 2b 0.500 0.544 0.500
Ga 2a 0.500 0.209 0.000
Ga 2b 0.500 0.040 0.500
Fe 2a 0.500 0.543 0.000
P 4c 0.622 0.796 0.378
P 4c 0.382 0.958 0.162
P 4c 0.112 0.970 0.373
P 4c 0.388 0.616 0.143
P 4c 0.619 0.125 0.365
P 4c 0.378 0.288 0.115
Li has 4 P at 2.45–2.69 Å; Sc has 4 P at 2.48–2.51 Å; Al has 4 P at 2.36–2.46 Å; Cr has 4 P at 2.30–2.31 Å; Ga has 4 P at 2.36–2.51 Å; Fe has 4 P at 2.34–2.37 Å.
Volume 16.35 Å³/atom. Energy +12.7 meV/atom.

S33, with 36 atoms in the cell that was calculated:
C2; a 12.998, b 17.471, c 5.782, α 90.0, β 115.9, γ 90.0
Li 4c 0.242 0.790 0.731
Li 4c 0.258 0.958 0.258
Li 2a 0.500 0.291 0.000
Li 2b 0.500 0.627 0.500
Li 4c 0.744 0.957 0.241
Li 4c 0.253 0.124 0.257
Li 2b 0.500 0.953 0.500
Li 4c 0.250 0.793 0.253
Li 4c 0.752 0.124 0.245
Li 2b 0.500 0.791 0.500
Li 2a 0.500 0.961 0.000
Li 2b 0.500 0.292 0.500
Sc 2a 0.500 0.796 0.000
Al 2a 0.500 0.125 0.000
Cr 2a 0.500 0.458 0.000
Ga 2a 0.500 0.624 0.000
Ga 2b 0.500 0.124 0.500
Fe 2b 0.500 0.460 0.500
P 4c 0.384 0.202 0.639
P 4c 0.616 0.048 0.867
P 4c 0.889 0.035 0.649
P 4c 0.610 0.386 0.863
P 4c 0.371 0.874 0.624
P 4c 0.622 0.703 0.885
Li has 4 P at 2.45–2.74 Å; Sc has 4 P at 2.49–2.55 Å; Al has 4 P at 2.38–2.39 Å; Cr has 4 P at 2.28–2.33 Å; Ga has 4 P at 2.39–2.46 Å; Fe has 4 P at 2.34–2.37 Å.
Volume 16.40 Å³/atom. Energy +12.7 meV/atom.

S34, with 36 atoms in the cell that was calculated:
C2; a 13.023, b 17.373, c 5.765, α 90.0, β 116.1, γ 90.0
Li 2b 0.500 0.002 0.500
Li 4c 0.734 0.000 0.253
Li 4c 0.247 0.169 0.748
Li 4c 0.746 0.835 0.264
Li 4c 0.757 0.833 0.759
Li 2a 0.500 0.842 0.000
Li 2b 0.500 0.671 0.500
Li 2a 0.500 0.331 0.000
Li 4c 0.259 0.172 0.245
Li 4c 0.264 0.001 0.242
Li 2b 0.500 0.331 0.500
Li 2a 0.500 0.995 0.000
Sc 2a 0.500 0.500 0.000
Al 2b 0.500 0.837 0.500
Cr 2a 0.500 0.167 0.000
Ga 2b 0.500 0.504 0.500
Ga 2a 0.500 0.678 0.000
Fe 2b 0.500 0.167 0.500
P 4c 0.120 0.087 0.363
P 4c 0.123 0.924 0.851
P 4c 0.376 0.913 0.600
P 4c 0.612 0.241 0.354
P 4c 0.611 0.094 0.872
P 4c 0.619 0.752 0.868
Li has 4 P at 2.45–2.72 Å; Sc has 4 P at 2.49–2.50 Å; Al has 4 P at 2.35–2.49 Å; Cr has 4 P at 2.28–2.31 Å; Ga has 4 P at 2.38–2.54 Å; Fe has 4 P at 2.36 Å.
Volume 16.27 Å³/atom. Energy +12.8 meV/atom.

S35, with 36 atoms in the cell that was calculated:
P1; a 7.129, b 8.216, c 10.912, α 78.7, β 77.2, γ 73.0
Li 0.105 0.002 0.875
Li 0.852 0.003 0.135
Li 0.086 0.177 0.223
Li 0.610 0.003 0.377
Li 0.109 0.827 0.553
Li 0.595 0.186 0.712
Li 0.083 0.672 0.223
Li 0.853 0.673 0.476
Li 0.356 0.006 0.627
Li 0.589 0.667 0.722
Li 0.349 0.680 0.973
Li 0.607 0.823 0.059
Li 0.093 0.345 0.561
Li 0.839 0.335 0.804
Li 0.846 0.503 0.138
Li 0.599 0.345 0.064
Li 0.335 0.331 0.306
Li 0.347 0.506 0.639
Sc 0.354 0.164 0.973
Al 0.841 0.848 0.798
Cr 0.587 0.515 0.386
Ga 0.096 0.504 0.888
Ga 0.855 0.156 0.472
Fe 0.345 0.842 0.304
P 0.985 0.922 0.347
P 0.969 0.082 0.673
P 0.488 0.922 0.838
P 0.470 0.079 0.182
P 0.967 0.596 0.694
P 0.973 0.753 0.994
P 0.461 0.595 0.201
P 0.479 0.747 0.494
P 0.979 0.259 0.006
P 0.940 0.416 0.359
P 0.495 0.266 0.500
P 0.457 0.425 0.853
Li has 4 P at 2.44–2.71 Å; Sc has 4 P at 2.50–2.54 Å; Al has 4 P at 2.37–2.43 Å; Cr has 4 P at 2.29–2.38 Å; Ga has 4 P at 2.40–2.43 Å; Fe has 4 P at 2.36–2.42 Å.
Volume 16.39 Å³/atom. Energy +12.8 meV/atom.

S36, with 36 atoms in the cell that was calculated:
P1; a 7.151, b 8.221, c 10.857, α 79.0, β 77.5, γ 72.9
Li 0.122 0.011 0.883
Li 0.868 0.007 0.135
Li 0.102 0.182 0.223
Li 0.627 0.001 0.382
Li 0.369 0.003 0.633
Li 0.603 0.187 0.719
Li 0.099 0.670 0.229
Li 0.866 0.679 0.478
Li 0.123 0.830 0.553
Li 0.599 0.657 0.727
Li 0.364 0.672 0.984
Li 0.618 0.826 0.066
Li 0.112 0.338 0.564
Li 0.855 0.329 0.808
Li 0.862 0.506 0.144
Li 0.612 0.343 0.066
Li 0.347 0.336 0.310
Li 0.357 0.503 0.640
Sc 0.858 0.848 0.804
Al 0.110 0.503 0.894
Cr 0.620 0.494 0.396
Ga 0.351 0.850 0.304
Ga 0.366 0.158 0.979
Fe 0.867 0.167 0.473
P 0.996 0.929 0.348
P 0.987 0.090 0.671
P 0.484 0.926 0.852
P 0.480 0.086 0.180
P 0.984 0.584 0.695
P 0.993 0.747 0.009
P 0.482 0.591 0.207
P 0.494 0.744 0.497
P 0.004 0.261 0.009
P 0.959 0.416 0.363
P 0.515 0.259 0.503
P 0.463 0.413 0.864
Li has 4 P at 2.44–2.72 Å; Sc has 4 P at 2.50–2.52 Å; Al has 4 P at 2.37–2.42 Å; Cr has 4 P at 2.29–2.37 Å; Ga has 4 P at 2.39–2.45 Å; Fe has 4 P at 2.36–2.43 Å.
Volume 16.39 Å³/atom. Energy +12.8 meV/atom.

S37, with 36 atoms in the cell that was calculated:
P1; a 7.137, b 8.215, c 10.893, α 78.9, β 77.4, γ 72.9
Li 0.119 0.003 0.875
Li 0.870 0.002 0.137
Li 0.100 0.180 0.226
Li 0.627 0.001 0.382
Li 0.371 0.001 0.631
Li 0.614 0.183 0.715
Li 0.100 0.672 0.228
Li 0.869 0.677 0.477
Li 0.122 0.829 0.556
Li 0.607 0.665 0.726
Li 0.364 0.679 0.977
Li 0.625 0.822 0.061
Li 0.111 0.339 0.565
Li 0.857 0.333 0.806
Li 0.862 0.509 0.141
Li 0.618 0.349 0.065
Li 0.350 0.335 0.310
Li 0.359 0.508 0.640
Sc 0.369 0.164 0.975
Al 0.859 0.849 0.800
Cr 0.620 0.493 0.394
Ga 0.354 0.849 0.306
Ga 0.112 0.505 0.891
Fe 0.867 0.166 0.474
P 0.998 0.926 0.350
P 0.984 0.081 0.674
P 0.505 0.920 0.842
P 0.488 0.081 0.185
P 0.982 0.595 0.696
P 0.990 0.754 0.998
P 0.482 0.592 0.206
P 0.497 0.742 0.497
P 0.995 0.260 0.009
P 0.961 0.415 0.362
P 0.514 0.261 0.504
P 0.473 0.424 0.856
Li has 4 P at 2.46–2.71 Å; Sc has 4 P at 2.50–2.53 Å; Al has 4 P at 2.38–2.43 Å; Cr has 4 P at 2.29–2.38 Å; Ga has 4 P at 2.39–2.43 Å; Fe has 4 P at 2.37–2.43 Å.
Volume 16.39 Å³/atom. Energy +12.8 meV/atom.

S38, with 36 atoms in the cell that was calculated:
C2; a 12.996, b 17.465, c 5.783, α 90.0, β 115.9, γ 90.0
Li 2b 0.500 0.674 0.500
Li 4c 0.749 0.002 0.757
Li 4c 0.243 0.168 0.236
Li 2a 0.500 0.336 0.000
Li 2b 0.500 0.999 0.500
Li 4c 0.242 0.835 0.736
Li 4c 0.752 0.002 0.256
Li 2b 0.500 0.835 0.500
Li 2a 0.500 0.665 0.000
Li 2b 0.500 0.333 0.500
Li 4c 0.243 0.169 0.740
Li 4c 0.249 0.834 0.257
Sc 2a 0.500 0.831 0.000
Al 2b 0.500 0.502 0.500
Cr 2a 0.500 0.168 0.000
Ga 2a 0.500 0.502 0.000
Ga 2a 0.500 0.002 0.000
Fe 2b 0.500 0.166 0.500
P 4c 0.629 0.753 0.375
P 4c 0.116 0.078 0.862
P 4c 0.378 0.923 0.115
P 4c 0.389 0.092 0.649
P 4c 0.390 0.240 0.136
P 4c 0.884 0.925 0.634
Li has 4 P at 2.45–2.75 Å; Sc has 4 P at 2.49–2.55 Å; Al has 4 P at 2.38–2.40 Å; Cr has 4 P at 2.28–2.33 Å; Ga has 4 P at 2.40–2.46 Å; Fe has 4 P at 2.34–2.37 Å.
Volume 16.40 Å³/atom. Energy +12.9 meV/atom.

S39, with 36 atoms in the cell that was calculated:
P1; a 7.134, b 9.173, c 10.069, α 111.2, β 90.2, γ 104.9
Li 0.813 0.127 0.809
Li 0.149 0.142 0.644
Li 0.392 0.404 0.903
Li 0.979 0.652 0.974
Li 0.294 0.638 0.805
Li 0.558 0.882 0.045
Li 0.464 0.141 0.463
Li 0.794 0.134 0.303
Li 0.068 0.387 0.541
Li 0.890 0.890 0.886
Li 0.981 0.637 0.461
Li 0.213 0.882 0.715
Li 0.390 0.389 0.383
Li 0.480 0.135 0.963
Li 0.712 0.382 0.220
Li 0.311 0.633 0.306
Li 0.646 0.645 0.147
Li 0.903 0.893 0.396
Sc 0.726 0.382 0.723
Al 0.638 0.639 0.635
Cr 0.142 0.129 0.139
Ga 0.059 0.401 0.054
Ga 0.554 0.895 0.548
Fe 0.224 0.886 0.223
P 0.402 0.399 0.640
P 0.144 0.154 0.913
P 0.553 0.875 0.784
P 0.301 0.645 0.064
P 0.055 0.367 0.280
P 0.805 0.132 0.555
P 0.237 0.890 0.465
P 0.956 0.633 0.711
P 0.736 0.392 0.977
P 0.443 0.120 0.209
P 0.919 0.903 0.145
P 0.642 0.649 0.403
Li has 4 P at 2.46–2.74 Å; Sc has 4 P at 2.50–2.53 Å; Al has 4 P at 2.37–2.42 Å; Cr has 4 P at 2.29–2.37 Å; Ga has 4 P at 2.39–2.45 Å; Fe has 4 P at 2.36–2.43 Å.
Volume 16.40 Å³/atom. Energy +13.0 meV/atom.

S40, with 36 atoms in the cell that was calculated:
C2; a 13.023, b 17.445, c 5.781, α 90.0, β 116.2, γ 90.0
Li 4c 0.756 0.208 0.743
Li 4c 0.745 0.039 0.238
Li 2a 0.500 0.377 0.000
Li 4c 0.259 0.041 0.255
Li 4c 0.745 0.871 0.248
Li 2b 0.500 0.378 0.500
Li 2a 0.500 0.032 0.000
Li 4c 0.753 0.208 0.241
Li 4c 0.248 0.874 0.238
Li 2b 0.500 0.039 0.500
Li 2a 0.500 0.714 0.000
Li 2a 0.500 0.873 0.000
Sc 2a 0.500 0.207 0.000
Al 2b 0.500 0.706 0.500
Cr 2a 0.500 0.543 0.000
Ga 2b 0.500 0.881 0.500
Ga 2b 0.500 0.206 0.500
Fe 2b 0.500 0.543 0.500
P 4c 0.617 0.789 0.396
P 4c 0.375 0.953 0.131
P 4c 0.110 0.971 0.351
P 4c 0.390 0.620 0.140
P 4c 0.623 0.128 0.379
P 4c 0.379 0.288 0.145
Li has 4 P at 2.43–2.84 Å; Sc has 4 P at 2.49–2.51 Å; Al has 4 P at 2.35–2.46 Å; Cr has 4 P at 2.28–2.35 Å; Ga has 4 P at 2.38–2.47 Å; Fe has 4 P at 2.34–2.36 Å.
Volume 16.37 Å³/atom. Energy +13.0 meV/atom.

S41, with 36 atoms in the cell that was calculated:
P1; a 7.135, b 8.214, c 10.894, α 79.0, β 77.4, γ 72.9
Li 0.101 0.004 0.869
Li 0.857 0.001 0.132
Li 0.085 0.180 0.220
Li 0.617 0.001 0.377
Li 0.357 0.003 0.624
Li 0.599 0.184 0.709
Li 0.086 0.672 0.223
Li 0.855 0.678 0.472
Li 0.107 0.831 0.553
Li 0.593 0.667 0.719
Li 0.351 0.680 0.971
Li 0.612 0.822 0.054
Li 0.099 0.343 0.557
Li 0.841 0.336 0.801
Li 0.846 0.509 0.134
Li 0.602 0.348 0.061
Li 0.337 0.335 0.303
Li 0.346 0.511 0.635
Sc 0.354 0.164 0.970
Al 0.343 0.847 0.301
Cr 0.605 0.496 0.388
Ga 0.843 0.854 0.793
Ga 0.098 0.505 0.885
Fe 0.853 0.168 0.467
P 0.988 0.927 0.345
P 0.970 0.087 0.667
P 0.487 0.922 0.836
P 0.473 0.078 0.180
P 0.969 0.596 0.691
P 0.977 0.753 0.992
P 0.466 0.594 0.199
P 0.483 0.745 0.491
P 0.981 0.260 0.004
P 0.946 0.417 0.356
P 0.500 0.263 0.497
P 0.459 0.424 0.851
Li has 4 P at 2.45–2.70 Å; Sc has 4 P at 2.50–2.53 Å; Al has 4 P at 2.39–2.40 Å; Cr has 4 P at 2.29–2.38 Å; Ga has 4 P at 2.39–2.46 Å; Fe has 4 P at 2.36–2.44 Å.
Volume 16.39 Å³/atom. Energy +13.1 meV/atom.

S1131, with 36 atoms in the cell that was calculated:
C2; a 13.588, b 16.570, c 5.629, α 90.0, β 114.3, γ 90.0
Li 2a 0.500 0.332 0.000
Li 2b 0.500 0.334 0.500
Li 4c 0.814 0.083 0.033
Li 4c 0.312 0.742 0.597
Li 4c 0.686 0.923 0.969
Li 4c 0.676 0.082 0.401
Li 2a 0.500 0.004 0.000
Li 2b 0.500 0.004 0.500
Li 4c 0.327 0.254 0.075
Li 4c 0.818 0.916 0.566
Li 2a 0.500 0.665 0.000
Li 2b 0.500 0.661 0.500
Sc 2b 0.500 0.833 0.500
Al 2a 0.500 0.499 0.000
Cr 2b 0.500 0.168 0.500
Ga 2b 0.500 0.499 0.500
Ga 2a 0.500 0.832 0.000
Fe 2a 0.500 0.168 0.000
P 4c 0.884 0.921 0.130
P 4c 0.622 0.751 0.879
P 4c 0.610 0.242 0.366
P 4c 0.389 0.095 0.146
P 4c 0.619 0.915 0.356
P 4c 0.118 0.076 0.365
Li has 2 to 5 P at 2.46–3.02 Å (uncounted ones from 2.97); Sc has 4 P at 2.49–2.50 Å; Al has 4 P at 2.37–2.39 Å; Cr has 4 P at 2.29 Å; Ga has 4 P at 2.40–2.44 Å; Fe has 4 P at 2.33 Å.
Volume 16.05 Å³/atom. Energy +51.1 meV/atom.
By those neighbours, the Li polyhedra share corners and edges with one another and form a three-dimensional network; no two Sc share an anion; no two Al share an anion; no two Cr share an anion; no two Ga share an anion; no two Fe share an anion. All the bonds between cations and anions together form a three-dimensional network.

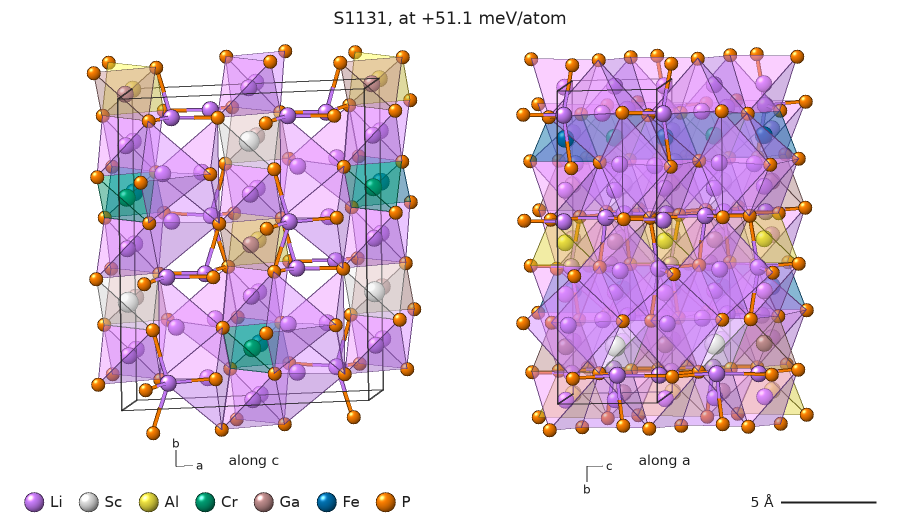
S1131, at +51.1 meV/atom, seen along c (left) and along a (right), with its conventional cell outlined. Polyhedra are drawn round Li, Sc, Al, Cr, Ga and Fe where four to nine neighbours enclose it.

S1146, with 36 atoms in the cell that was calculated:
P1; a 7.567, b 8.319, c 10.098, α 110.9, β 98.9, γ 104.3
Li 0.155 0.935 0.891
Li 0.211 0.078 0.433
Li 0.200 0.181 0.743
Li 0.088 0.821 0.121
Li 0.524 0.413 0.694
Li 0.253 0.574 0.929
Li 0.496 0.913 0.212
Li 0.562 0.102 0.776
Li 0.535 0.181 0.076
Li 0.414 0.824 0.450
Li 0.865 0.423 0.032
Li 0.582 0.569 0.244
Li 0.824 0.910 0.536
Li 0.877 0.094 0.096
Li 0.866 0.172 0.398
Li 0.752 0.822 0.787
Li 0.193 0.413 0.357
Li 0.894 0.586 0.576
Sc 0.325 0.678 0.674
Al 0.893 0.323 0.715
Cr 0.009 0.675 0.334
Ga 0.682 0.670 0.998
Ga 0.556 0.326 0.383
Fe 0.223 0.323 0.051
P 0.565 0.629 0.529
P 0.145 0.354 0.604
P 0.512 0.858 0.942
P 0.933 0.154 0.860
P 0.916 0.630 0.858
P 0.482 0.373 0.948
P 0.840 0.841 0.257
P 0.266 0.150 0.191
P 0.220 0.612 0.198
P 0.824 0.379 0.277
P 0.156 0.861 0.585
P 0.602 0.151 0.524
Li has 4 or 5 P at 2.41–3.09 Å; Sc has 4 P at 2.48–2.54 Å; Al has 4 P at 2.37–2.40 Å; Cr has 4 P at 2.30–2.35 Å; Ga has 4 P at 2.39–2.45 Å; Fe has 4 P at 2.34–2.40 Å.
Volume 15.40 Å³/atom. Energy +52.8 meV/atom.
By those neighbours, the Li polyhedra share corners and edges with one another and form a three-dimensional network; no two Sc share an anion; no two Al share an anion; no two Cr share an anion; no two Ga share an anion; no two Fe share an anion. All the bonds between cations and anions together form a three-dimensional network.

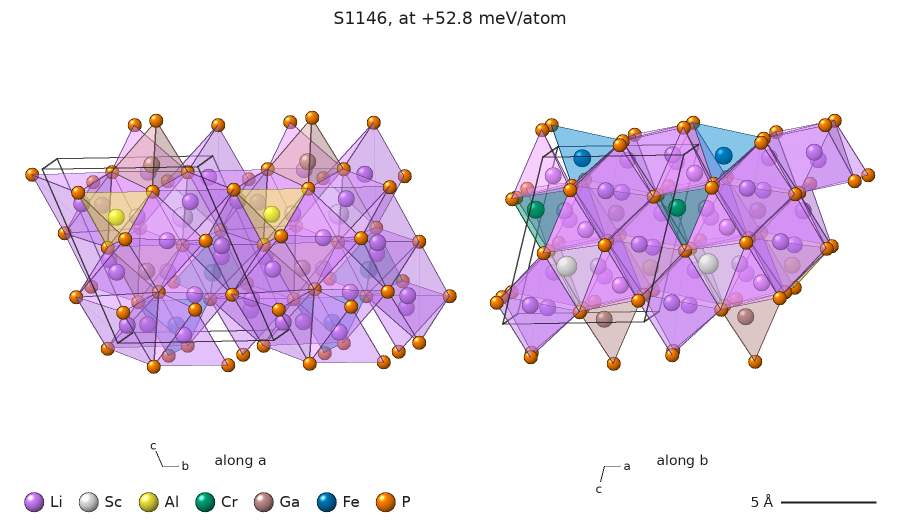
S1146, at +52.8 meV/atom, seen along a (left) and along b (right), with its conventional cell outlined. Polyhedra are drawn round Li, Sc, Al, Cr, Ga and Fe.

S1175, with 36 atoms in the cell that was calculated:
P1; a 6.476, b 8.339, c 10.684, α 74.3, β 89.6, γ 89.4
Li 0.127 0.313 0.608
Li 0.641 0.418 0.670
Li 0.816 0.743 0.078
Li 0.322 0.642 0.535
Li 0.688 0.480 0.950
Li 0.189 0.919 0.670
Li 0.135 0.963 0.950
Li 0.643 0.092 0.998
Li 0.812 0.407 0.410
Li 0.320 0.314 0.865
Li 0.677 0.151 0.270
Li 0.192 0.577 0.000
Li 0.142 0.620 0.272
Li 0.622 0.739 0.331
Li 0.822 0.077 0.751
Li 0.324 0.986 0.192
Li 0.680 0.800 0.620
Li 0.192 0.254 0.328
Sc 0.015 0.908 0.413
Al 0.532 0.144 0.531
Cr 0.025 0.579 0.747
Ga 0.531 0.812 0.866
Ga 0.032 0.251 0.077
Fe 0.527 0.480 0.198
P 0.926 0.610 0.527
P 0.432 0.094 0.756
P 0.906 0.777 0.848
P 0.381 0.614 0.766
P 0.932 0.303 0.851
P 0.430 0.759 0.091
P 0.887 0.448 0.180
P 0.402 0.284 0.095
P 0.928 0.968 0.174
P 0.429 0.425 0.422
P 0.898 0.122 0.521
P 0.403 0.943 0.429
Li has 4 or 5 P at 2.41–3.04 Å (uncounted ones from 3.12); Sc has 4 P at 2.48–2.55 Å; Al has 4 P at 2.38–2.41 Å; Cr has 4 P at 2.33–2.38 Å; Ga has 4 P at 2.39–2.45 Å; Fe has 4 P at 2.35–2.40 Å.
Volume 15.43 Å³/atom. Energy +54.8 meV/atom.
By those neighbours, the Li polyhedra share corners and edges with one another and form a three-dimensional network; no two Sc share an anion; no two Al share an anion; no two Cr share an anion; no two Ga share an anion; no two Fe share an anion. All the bonds between cations and anions together form a three-dimensional network.

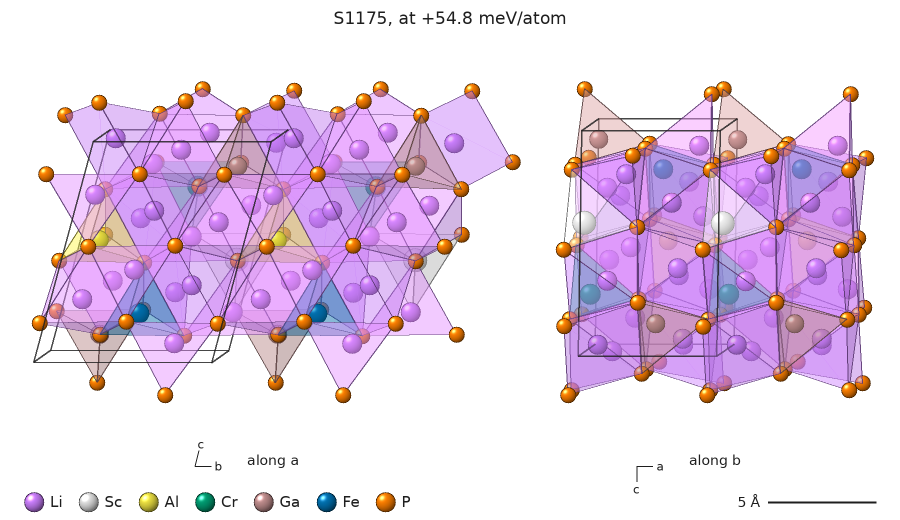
S1175, at +54.8 meV/atom, seen along a (left) and along b (right), with its conventional cell outlined. Polyhedra are drawn round Li, Sc, Al, Cr, Ga and Fe.

The lowest state's formation energy from the elements is -0.761 eV per atom. It lies at +48.7 meV/atom against the lowest mixture of the competing phases that were tried. At 0 K in this potential, Li18ScAlCrGa2FeP12 is unstable against decomposition into CrP, FeP, Li3P, ScP, Li3AlP2 and Li3GaP2. In this potential, at 100, 200, 300, 450, 600, 750 and 900 K Li18ScAlCrGa2FeP12 is unstable, and would split into CrP, FeP, Li3AlP2, Li3GaP2, Li3P and ScP.
